# Raman spectra of a single crystal: Ta4Se3O19, polymorph S1

The nominal charges in Ta4Se3O19 are Ta +5, Se +6 and O -2.

The modes are from r²SCAN+rVV10, and the response to a field from HSE06, in our DFT code. The log of the vibrations tells of the spins.

A single crystal shows a mode's Raman tensor entry by entry. With the laser polarised along i and the analyser along j, a line's area goes as the square of the entry ij, summed over a degenerate mode's partners, times (ν₀ − ν)⁴ (n + 1)/ν, as in a powder. The tensors are those calculated for the Raman spectrum, in the Cartesian axes of the relaxed cell, and are printed in its log.

The largest area is that of the mode at 901 cm⁻¹ (A) in the geometry zz, where the squared entry is 9.7931 Å⁴/amu. With that as 100, at 532 nm and 300 K, the areas are:

| cm⁻¹ | Symmetry | xx | yy | zz | yz | xz | xy |
| --- | --- | --- | --- | --- | --- | --- | --- |
| 55.4 | A | 0.2 | 1.7 | 0.1 | 5.5 | 0.1 | 0.3 |
| 68.0 | A | 0.6 | 15.3 | 14.2 | 0.0 | 20.7 | 11.2 |
| 68.8 | A | 1.1 | 24.5 | 2.3 | 0.0 | 2.0 | 25.4 |
| 80.9 | A | 0.7 | 37.8 | 32.3 | 1.6 | 8.3 | 0.4 |
| 88.2 | A | 28.6 | 11.7 | 0.2 | 0.3 | 4.2 | 5.1 |
| 96.1 | A | 0.0 | 3.6 | 5.0 | 0.5 | 1.4 | 14.4 |
| 109.7 | A | 1.1 | 1.5 | 1.2 | 0.9 | 0.1 | 0.2 |
| 113.9 | A | 20.3 | 6.8 | 0.0 | 0.5 | 26.8 | 14.7 |
| 117.0 | A | 17.7 | 13.2 | 0.4 | 4.7 | 0.2 | 1.7 |
| 127.3 | A | 2.1 | 3.1 | 1.0 | 1.6 | 0.1 | 0.7 |
| 135.6 | A | 29.0 | 6.0 | 1.2 | 4.8 | 3.0 | 1.3 |
| 140.9 | A | 2.9 | 71.5 | 0.1 | 3.4 | 8.7 | 5.1 |
| 145.1 | A | 40.5 | 0.7 | 33.2 | 6.3 | 2.9 | 0.0 |
| 152.9 | A | 2.1 | 0.0 | 2.7 | 9.3 | 0.2 | 0.2 |
| 154.6 | A | 0.1 | 5.3 | 18.9 | 0.6 | 0.1 | 0.9 |
| 157.6 | A | 1.3 | 1.9 | 1.3 | 0.8 | 4.7 | 1.0 |
| 164.6 | A | 1.9 | 0.3 | 0.1 | 0.2 | 2.5 | 0.0 |
| 167.9 | A | 4.6 | 4.0 | 2.9 | 17.4 | 7.6 | 1.0 |
| 174.6 | A | 3.0 | 3.6 | 2.5 | 3.3 | 13.7 | 11.8 |
| 180.2 | A | 17.6 | 1.9 | 3.2 | 0.3 | 0.5 | 1.2 |
| 192.8 | A | 2.7 | 19.9 | 0.2 | 1.4 | 3.1 | 2.5 |
| 194.1 | A | 0.0 | 0.0 | 0.0 | 2.1 | 0.7 | 3.7 |
| 201.6 | A | 3.6 | 0.7 | 8.8 | 0.7 | 1.1 | 4.3 |
| 204.5 | A | 30.1 | 2.0 | 5.2 | 2.2 | 14.9 | 0.1 |
| 212.0 | A | 0.2 | 0.0 | 0.4 | 9.5 | 17.5 | 1.9 |
| 221.2 | A | 4.6 | 1.1 | 3.0 | 1.3 | 0.5 | 0.4 |
| 222.8 | A | 15.2 | 4.6 | 4.0 | 0.7 | 1.0 | 0.9 |
| 231.3 | A | 0.3 | 31.8 | 3.9 | 3.2 | 0.1 | 0.8 |
| 240.5 | A | 6.5 | 18.6 | 0.0 | 5.4 | 0.0 | 1.4 |
| 255.4 | A | 10.9 | 0.6 | 0.8 | 0.6 | 0.3 | 3.9 |
| 262.2 | A | 36.9 | 6.1 | 4.2 | 5.4 | 3.6 | 3.0 |
| 267.7 | A | 26.2 | 0.0 | 2.2 | 0.1 | 0.2 | 0.0 |
| 275.7 | A | 13.1 | 6.4 | 3.8 | 0.8 | 0.8 | 0.1 |
| 293.2 | A | 0.8 | 6.3 | 33.3 | 0.7 | 3.7 | 5.2 |
| 297.0 | A | 5.2 | 1.3 | 5.0 | 0.3 | 0.0 | 0.8 |
| 298.8 | A | 0.0 | 2.1 | 4.2 | 0.0 | 0.5 | 0.6 |
| 313.8 | A | 1.5 | 0.1 | 2.4 | 0.5 | 2.5 | 0.7 |
| 321.6 | A | 1.2 | 0.4 | 0.1 | 0.3 | 0.0 | 0.3 |
| 323.4 | A | 23.8 | 30.5 | 0.4 | 1.8 | 0.3 | 0.3 |
| 331.9 | A | 5.8 | 11.1 | 6.8 | 0.2 | 11.9 | 2.2 |
| 337.5 | A | 11.5 | 0.6 | 25.0 | 0.1 | 3.6 | 1.5 |
| 346.6 | A | 7.3 | 3.1 | 8.0 | 1.3 | 2.5 | 0.0 |
| 352.7 | A | 21.4 | 3.1 | 0.1 | 1.1 | 1.8 | 0.0 |
| 356.8 | A | 10.7 | 0.0 | 2.5 | 0.4 | 0.5 | 0.8 |
| 373.1 | A | 5.0 | 1.6 | 4.7 | 0.1 | 2.4 | 1.3 |
| 388.8 | A | 4.8 | 28.2 | 1.4 | 0.1 | 0.0 | 7.6 |
| 398.8 | A | 1.4 | 5.1 | 4.2 | 1.8 | 0.3 | 4.5 |
| 409.0 | A | 0.2 | 1.6 | 0.0 | 0.0 | 3.1 | 0.0 |
| 416.7 | A | 34.0 | 6.0 | 5.9 | 0.1 | 0.8 | 0.0 |
| 428.8 | A | 6.0 | 30.3 | 1.6 | 0.0 | 0.1 | 0.6 |
| 429.9 | A | 7.4 | 0.2 | 8.7 | 0.1 | 7.8 | 0.6 |
| 446.3 | A | 22.1 | 5.4 | 4.0 | 0.1 | 0.0 | 0.7 |
| 465.8 | A | 11.4 | 7.7 | 24.3 | 0.6 | 6.5 | 2.0 |
| 468.2 | A | 0.9 | 0.4 | 4.3 | 8.7 | 2.9 | 0.7 |
| 483.1 | A | 0.0 | 9.7 | 0.4 | 4.1 | 0.9 | 4.7 |
| 490.8 | A | 19.2 | 11.4 | 1.2 | 1.4 | 0.2 | 1.8 |
| 492.8 | A | 19.9 | 84.9 | 85.7 | 0.6 | 1.4 | 4.9 |
| 549.4 | A | 22.9 | 42.7 | 0.1 | 0.0 | 0.3 | 1.0 |
| 609.8 | A | 1.5 | 3.0 | 0.1 | 36.6 | 0.1 | 0.5 |
| 613.5 | A | 3.2 | 34.9 | 53.8 | 13.2 | 1.3 | 3.5 |
| 639.0 | A | 61.1 | 2.5 | 36.9 | 0.1 | 4.2 | 0.3 |
| 664.9 | A | 49.0 | 9.2 | 55.7 | 37.4 | 0.2 | 1.1 |
| 690.4 | A | 3.8 | 16.3 | 5.5 | 41.7 | 13.9 | 3.4 |
| 717.1 | A | 26.9 | 24.1 | 88.3 | 0.6 | 0.3 | 2.3 |
| 738.7 | A | 1.6 | 1.5 | 4.2 | 4.4 | 16.0 | 28.1 |
| 819.6 | A | 69.2 | 6.7 | 22.4 | 21.7 | 2.7 | 10.8 |
| 838.0 | A | 49.5 | 25.9 | 0.4 | 3.2 | 6.7 | 7.7 |
| 857.8 | A | 40.0 | 62.7 | 14.2 | 13.8 | 12.6 | 14.1 |
| 878.1 | A | 0.9 | 0.1 | 8.3 | 0.0 | 2.1 | 13.0 |
| 901.5 | A | 20.4 | 74.2 | 100.0 | 8.0 | 1.8 | 5.1 |
| 914.2 | A | 51.9 | 27.4 | 80.5 | 8.7 | 0.9 | 1.4 |
| 973.5 | A | 2.1 | 15.7 | 8.2 | 0.3 | 1.1 | 1.3 |
| 977.5 | A | 1.4 | 0.5 | 5.0 | 0.6 | 0.7 | 4.0 |
| 993.6 | A | 2.0 | 0.6 | 10.5 | 3.6 | 0.9 | 2.2 |
| 1589.0 | A | 30.4 | 15.4 | 5.0 | 0.0 | 0.0 | 4.1 |

The polar modes' values are for transverse waves, and a geometry that makes a longitudinal or an oblique wave would shift them.

The Raman tensors are static ones, which hold for a laser well below the crystal's electronic transitions. On its k-mesh, r²SCAN+rVV10 gives a gap of 2.79 eV and a smallest direct gap of 2.80 eV. The HSE06 run for the field gives a gap of 4.18 eV on its own mesh. The laser's 2.33 eV is 0.46 eV below the smallest calculated gap, where the approach to resonance can already strengthen some lines more than others.

These gaps are only a guide to where absorption starts, since semilocal functionals tend to make gaps too small, a k-mesh can miss the band edges, and excitons are left out. The modes' frequencies and symmetries don't depend on the laser, but the strengths are those of scattering far from resonance, and a spectrum measured with this laser may have different ones.

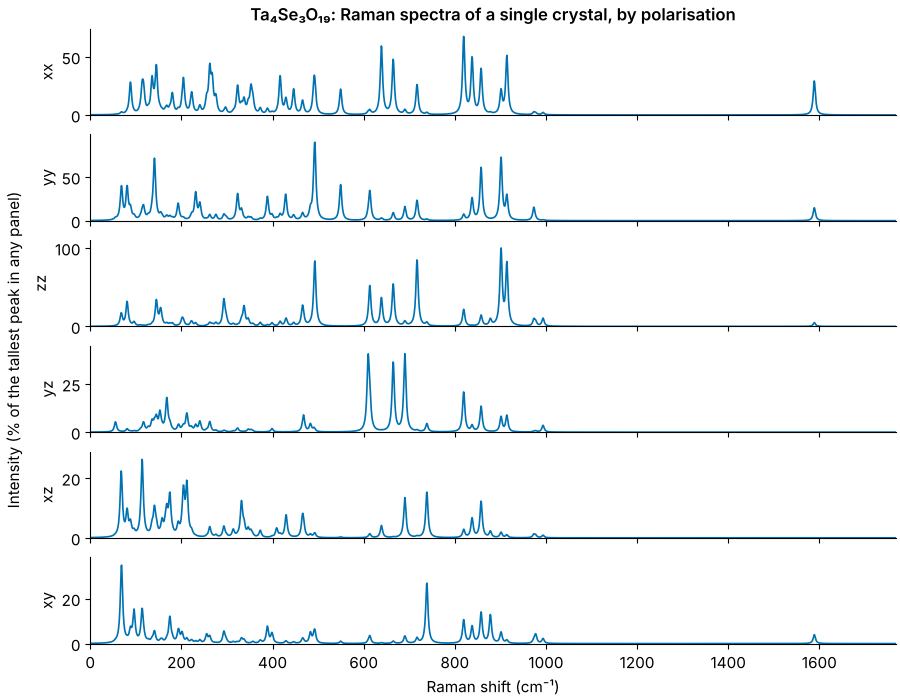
The Raman spectra of a single crystal of polymorph S1 of Ta4Se3O19 at 532 nm and 300 K, with resonance left out. Each panel's two letters are the Cartesian axes along which the incoming and the scattered light are polarised, and each has its own scale. Lines are drawn 6 cm⁻¹ wide.
